# Thermal conductivity of the lattice: Y2V4Cu3O16, polymorph S4

The DFT runs are in VASP (r²SCAN+rVV10).

The nominal charges in Y2V4Cu3O16 are Y +3, V +5, Cu +2 and O -2.

The phonons here are calculated in the learned interatomic potential that was used for the structure search.

Phonons carry heat in two ways. Each mode travels as a particle until it is scattered, which gives κ = Σ c·v·v·τ/V from its heat capacity c, group velocity v and lifetime τ. Where branches lie closer together than their widths, heat also passes between them like a wave. That second part, the coherence, comes from the terms of the Green–Kubo formula that join two different branches at one wave vector, each weighted by a Lorentzian of their difference in frequency with the sum of their widths. It is negligible in simple crystals, but its share grows with temperature, and it can dominate in large or soft cells. Both need the modes' widths, and so the cubic part of the energy.

## Polymorph S4

The structure (25 atoms in the primitive cell) is at rest in the potential, and its harmonic constants come from a supercell of 2825 atoms.

### How anharmonic it is

Six supercells were drawn at each temperature from the harmonic phonons' own distribution of displacements, with zero-point motion and without modes under 0.3 THz. The measure is the rms of the force that the harmonic constants miss, over the rms of the whole force. The test's supercell is smaller than the phonons', and has harmonic constants of its own. Perturbation theory is taken here to be rough where that passes 0.4.

| T (K) | All atoms | O | V | Cu | Y |
| --- | --- | --- | --- | --- | --- |
| 100 | 0.169 | 0.166 | 0.160 | 0.249 | 0.205 |
| 300 | 0.219 | 0.216 | 0.193 | 0.345 | 0.227 |
| 600 | 0.288 | 0.289 | 0.237 | 0.435 | 0.296 |

### Third-order force constants

Each atom of the primitive cell was moved by ±0.03 Å along each axis, together with each atom within 4.89 Å of it, in a supercell of 150 atoms. That took 37,548 supercells. From the force F on a third atom, Φ = −[F(+,+) − F(+,−) − F(−,+) + F(−,−)]/(4h²), where h is the step. The constants were kept for the 20,707 ordered sets of three atoms, the first in the primitive cell, that all lie within that range of one another. They should not depend on the order of the three, and averaging over the orders changed them by 0.50%. They should also sum to zero over any one atom, since moving the whole crystal costs nothing. The cut-off breaks that rule slightly, and restoring it changed them by 1.26%.

### Widths

A mode decays into two others, or merges with one, at a rate given by the golden rule, and its width is that rate over 2π. The sum runs over a mesh of 252 wave vectors, of which 127 are distinct, with tetrahedra for the conservation of energy. Natural isotopes add a width that doesn't depend on temperature. Widths here are full widths in THz, and a lifetime is τ = 1/(2π × width). These are the optical modes at Γ. The rule fails for a mode that is wider than its frequency, and overstates the isotopes' width in a flat branch. No separate long-range electric term is added to the phonons, so the splitting of longitudinal from transverse optical modes is missing at Γ and rough near it.

| Mode | THz | Width at 100 K | 300 K | 600 K | From isotopes | Lifetime at 300 K (ps) |
| --- | --- | --- | --- | --- | --- | --- |
| 4 | 2.38 | 0.0274 | 0.1187 | 0.2489 | 0.0010 | 1.33 |
| 5 | 2.82 | 0.0470 | 0.1964 | 0.4093 | 0.0008 | 0.807 |
| 6 | 3.20 | 0.0116 | 0.0583 | 0.1251 | 0.0006 | 2.70 |
| 7 | 3.23 | 0.0246 | 0.1106 | 0.2333 | 0.0003 | 1.44 |
| 8 | 3.45 | 0.0123 | 0.0565 | 0.1195 | 0.0004 | 2.80 |
| 9 | 3.72 | 0.0191 | 0.0889 | 0.1888 | 0.0002 | 1.79 |
| 10 | 3.96 | 0.0123 | 0.0600 | 0.1283 | 0.0005 | 2.63 |
| 11 | 4.18 | 0.0137 | 0.0642 | 0.1366 | 0.0003 | 2.47 |
| 12 | 4.30 | 0.0167 | 0.0764 | 0.1626 | 0.0002 | 2.08 |
| 13 | 4.46 | 0.0391 | 0.1625 | 0.3421 | 0.0007 | 0.975 |
| 14 | 4.67 | 0.0212 | 0.1010 | 0.2154 | 0.0009 | 1.56 |
| 15 | 4.94 | 0.0385 | 0.1464 | 0.3054 | 0.0002 | 1.09 |
| 16 | 5.01 | 0.0584 | 0.2092 | 0.4331 | 0.0003 | 0.760 |
| 17 | 5.18 | 0.0247 | 0.1114 | 0.2368 | 0.0003 | 1.42 |
| 18 | 5.48 | 0.0229 | 0.1128 | 0.2423 | 0.0002 | 1.41 |
| 19 | 5.60 | 0.1657 | 0.5187 | 1.0531 | 0.0004 | 0.307 |
| 20 | 5.86 | 0.0413 | 0.1627 | 0.3416 | 0.0002 | 0.977 |
| 21 | 5.92 | 0.0286 | 0.1170 | 0.2509 | 0.0004 | 1.36 |
| 22 | 6.21 | 0.0383 | 0.1551 | 0.3276 | 0.0003 | 1.02 |
| 23 | 6.37 | 0.0227 | 0.1009 | 0.2158 | 0.0002 | 1.57 |
| 24 | 6.43 | 0.0730 | 0.2692 | 0.5614 | 0.0005 | 0.590 |
| 25 | 6.62 | 0.0642 | 0.2306 | 0.4797 | 0.0005 | 0.689 |
| 26 | 6.71 | 0.0357 | 0.1447 | 0.3061 | 0.0001 | 1.10 |
| 27 | 6.85 | 0.0583 | 0.2187 | 0.4580 | 0.0004 | 0.726 |
| 28 | 7.18 | 0.0454 | 0.1627 | 0.3403 | 0.0006 | 0.974 |
| 29 | 7.43 | 0.0580 | 0.2132 | 0.4460 | 0.0004 | 0.745 |
| 30 | 7.87 | 0.0454 | 0.1687 | 0.3562 | 0.0002 | 0.942 |
| 31 | 7.95 | 0.0480 | 0.1667 | 0.3486 | 0.0003 | 0.953 |
| 32 | 8.04 | 0.0699 | 0.2196 | 0.4520 | 0.0002 | 0.724 |
| 33 | 8.46 | 0.1010 | 0.3171 | 0.6547 | 0.0003 | 0.501 |
| 34 | 8.48 | 0.0441 | 0.1454 | 0.3022 | 0.0006 | 1.09 |
| 35 | 8.64 | 0.0638 | 0.1977 | 0.4087 | 0.0005 | 0.803 |
| 36 | 8.91 | 0.0833 | 0.2483 | 0.5102 | 0.0002 | 0.640 |
| 37 | 9.10 | 0.0885 | 0.2617 | 0.5376 | 0.0004 | 0.607 |
| 38 | 9.33 | 0.0787 | 0.2217 | 0.4497 | 0.0011 | 0.714 |
| 39 | 9.44 | 0.1305 | 0.3559 | 0.7188 | 0.0005 | 0.447 |
| 40 | 9.97 | 0.0750 | 0.2144 | 0.4415 | 0.0012 | 0.738 |
| 41 | 10.07 | 0.1015 | 0.2833 | 0.5793 | 0.0010 | 0.560 |
| 42 | 10.52 | 0.1210 | 0.3010 | 0.6031 | 0.0006 | 0.528 |
| 43 | 10.80 | 0.1394 | 0.3591 | 0.7323 | 0.0014 | 0.442 |
| 44 | 11.04 | 0.1020 | 0.2756 | 0.5734 | 0.0012 | 0.575 |
| 45 | 11.09 | 0.0993 | 0.2546 | 0.5211 | 0.0010 | 0.623 |
| 46 | 11.55 | 0.1180 | 0.2835 | 0.5669 | 0.0011 | 0.559 |
| 47 | 11.72 | 0.1059 | 0.2776 | 0.5704 | 0.0006 | 0.572 |
| 48 | 12.27 | 0.1676 | 0.4264 | 0.8744 | 0.0008 | 0.373 |
| 49 | 12.37 | 0.1244 | 0.2935 | 0.5937 | 0.0015 | 0.540 |
| 50 | 12.47 | 0.1012 | 0.2695 | 0.5693 | 0.0008 | 0.589 |
| 51 | 12.89 | 0.1535 | 0.3607 | 0.7355 | 0.0013 | 0.440 |
| 52 | 13.11 | 0.1713 | 0.3912 | 0.7803 | 0.0009 | 0.406 |
| 53 | 13.36 | 0.1295 | 0.3000 | 0.6108 | 0.0012 | 0.528 |
| 54 | 13.91 | 0.2088 | 0.4476 | 0.8775 | 0.0038 | 0.353 |
| 55 | 14.49 | 0.2081 | 0.4636 | 0.9181 | 0.0011 | 0.343 |
| 56 | 14.72 | 0.2209 | 0.4915 | 0.9742 | 0.0066 | 0.320 |
| 57 | 15.54 | 0.1118 | 0.2672 | 0.5413 | 0.0077 | 0.579 |
| 58 | 16.53 | 0.1434 | 0.3003 | 0.5875 | 0.0564 | 0.446 |
| 59 | 17.07 | 0.2377 | 0.4831 | 0.9219 | 0.0020 | 0.328 |
| 60 | 21.25 | 0.1924 | 0.3371 | 0.6195 | 0.0067 | 0.463 |
| 61 | 21.42 | 0.1271 | 0.2326 | 0.4333 | 0.0011 | 0.681 |
| 62 | 21.88 | 0.1576 | 0.2569 | 0.4627 | 0.0031 | 0.612 |
| 63 | 22.31 | 0.1562 | 0.2609 | 0.4734 | 0.0050 | 0.599 |
| 64 | 22.40 | 0.1681 | 0.2925 | 0.5356 | 0.0033 | 0.538 |
| 65 | 22.87 | 0.1757 | 0.2716 | 0.4793 | 0.0029 | 0.580 |
| 66 | 23.08 | 0.1518 | 0.2647 | 0.4846 | 0.0015 | 0.598 |
| 67 | 23.48 | 0.1540 | 0.2443 | 0.4324 | 0.0036 | 0.642 |
| 68 | 23.55 | 0.1735 | 0.2604 | 0.4538 | 0.0027 | 0.605 |
| 69 | 24.12 | 0.1586 | 0.2369 | 0.4098 | 0.0058 | 0.656 |
| 70 | 24.36 | 0.1850 | 0.2842 | 0.4959 | 0.0033 | 0.554 |
| 71 | 25.05 | 0.1620 | 0.2698 | 0.4785 | 0.0053 | 0.579 |
| 72 | 25.36 | 0.2704 | 0.3977 | 0.6798 | 0.0349 | 0.368 |
| 73 | 25.79 | 0.2486 | 0.3530 | 0.5958 | 0.0034 | 0.447 |
| 74 | 27.50 | 0.2165 | 0.3065 | 0.5131 | 0.0085 | 0.505 |
| 75 | 28.80 | 0.0804 | 0.1167 | 0.1957 | 0.0599 | 0.901 |

Over the whole mesh at 300 K, with the branches numbered by frequency and the means weighted by heat capacity:

| Branch | Mean THz | Heat capacity (kJ/(m³ K)) | Mean speed (km/s) | Mean width (THz) | Particle conductivity (mW/(m K)) |
| --- | --- | --- | --- | --- | --- |
| 1 | 1.95 | 46.8 | 1.458 | 0.0611 | 444.2 |
| 2 | 2.21 | 46.7 | 1.771 | 0.0918 | 534.0 |
| 3 | 2.56 | 46.5 | 1.481 | 0.0851 | 284.7 |
| 4 | 2.83 | 46.6 | 1.133 | 0.1006 | 57.6 |
| 5 | 3.09 | 46.4 | 1.063 | 0.0705 | 65.9 |
| 6 | 3.33 | 46.3 | 0.871 | 0.0718 | 37.6 |
| 7 | 3.53 | 46.2 | 0.775 | 0.0783 | 27.2 |
| 8 | 3.72 | 46.0 | 0.742 | 0.0709 | 24.8 |
| 9 | 3.89 | 45.9 | 0.629 | 0.0756 | 16.4 |
| 10 | 4.06 | 45.8 | 0.684 | 0.0794 | 18.4 |
| 11 | 4.23 | 45.6 | 0.626 | 0.0798 | 14.6 |
| 12 | 4.38 | 45.5 | 0.588 | 0.0982 | 11.1 |
| 13 | 4.52 | 45.4 | 0.607 | 0.1098 | 9.9 |
| 14 | 4.70 | 45.2 | 0.609 | 0.1167 | 9.5 |
| 15 | 4.85 | 45.1 | 0.645 | 0.1356 | 9.8 |
| 16 | 5.04 | 44.9 | 0.637 | 0.1407 | 9.4 |
| 17 | 5.19 | 44.8 | 0.551 | 0.1687 | 6.5 |
| 18 | 5.38 | 44.6 | 0.703 | 0.1397 | 10.7 |
| 19 | 5.55 | 44.4 | 0.640 | 0.1590 | 8.6 |
| 20 | 5.73 | 44.2 | 0.655 | 0.1747 | 7.8 |
| 21 | 5.92 | 44.0 | 0.587 | 0.1893 | 6.2 |
| 22 | 6.11 | 43.8 | 0.589 | 0.1629 | 6.3 |
| 23 | 6.27 | 43.6 | 0.622 | 0.1702 | 6.3 |
| 24 | 6.44 | 43.4 | 0.617 | 0.1785 | 6.2 |
| 25 | 6.62 | 43.2 | 0.569 | 0.1852 | 4.8 |
| 26 | 6.81 | 43.0 | 0.541 | 0.1915 | 4.4 |
| 27 | 6.99 | 42.8 | 0.571 | 0.2013 | 4.5 |
| 28 | 7.18 | 42.5 | 0.566 | 0.2011 | 4.7 |
| 29 | 7.35 | 42.3 | 0.644 | 0.1978 | 5.6 |
| 30 | 7.56 | 42.0 | 0.577 | 0.1979 | 4.7 |
| 31 | 7.75 | 41.8 | 0.663 | 0.2086 | 6.1 |
| 32 | 8.04 | 41.4 | 0.614 | 0.2114 | 4.7 |
| 33 | 8.28 | 41.0 | 0.619 | 0.2120 | 4.8 |
| 34 | 8.55 | 40.6 | 0.687 | 0.2247 | 5.5 |
| 35 | 8.78 | 40.3 | 0.579 | 0.2400 | 3.9 |
| 36 | 9.01 | 40.0 | 0.610 | 0.2630 | 3.9 |
| 37 | 9.24 | 39.6 | 0.589 | 0.2458 | 3.7 |
| 38 | 9.46 | 39.3 | 0.628 | 0.2348 | 4.5 |
| 39 | 9.73 | 38.9 | 0.633 | 0.2473 | 4.5 |
| 40 | 10.02 | 38.4 | 0.628 | 0.2403 | 4.2 |
| 41 | 10.24 | 38.1 | 0.642 | 0.2567 | 4.4 |
| 42 | 10.56 | 37.6 | 0.668 | 0.2690 | 4.0 |
| 43 | 10.83 | 37.1 | 0.565 | 0.2635 | 2.8 |
| 44 | 11.09 | 36.7 | 0.555 | 0.2771 | 2.6 |
| 45 | 11.38 | 36.2 | 0.541 | 0.2731 | 2.4 |
| 46 | 11.66 | 35.7 | 0.523 | 0.3119 | 2.0 |
| 47 | 11.94 | 35.3 | 0.494 | 0.3322 | 1.6 |
| 48 | 12.18 | 34.9 | 0.461 | 0.3723 | 1.3 |
| 49 | 12.44 | 34.4 | 0.685 | 0.3520 | 2.9 |
| 50 | 12.70 | 34.0 | 0.542 | 0.3488 | 1.8 |
| 51 | 12.96 | 33.5 | 0.474 | 0.3331 | 1.5 |
| 52 | 13.22 | 33.1 | 0.572 | 0.3742 | 1.8 |
| 53 | 13.50 | 32.6 | 0.524 | 0.3571 | 1.6 |
| 54 | 13.85 | 32.0 | 0.504 | 0.4331 | 1.3 |
| 55 | 14.16 | 31.4 | 0.678 | 0.4134 | 2.2 |
| 56 | 14.67 | 30.5 | 0.476 | 0.4222 | 1.2 |
| 57 | 15.33 | 29.4 | 0.474 | 0.3783 | 1.1 |
| 58 | 16.47 | 27.4 | 0.238 | 0.3510 | 0.3 |
| 59 | 16.77 | 26.9 | 0.509 | 0.4240 | 1.0 |
| 60 | 21.18 | 19.7 | 0.389 | 0.3095 | 0.6 |
| 61 | 21.61 | 19.0 | 0.683 | 0.2692 | 2.1 |
| 62 | 21.95 | 18.5 | 0.619 | 0.2717 | 1.7 |
| 63 | 22.34 | 18.0 | 0.582 | 0.2663 | 1.4 |
| 64 | 22.69 | 17.5 | 0.855 | 0.2552 | 3.2 |
| 65 | 22.96 | 17.1 | 0.670 | 0.2461 | 2.1 |
| 66 | 23.31 | 16.6 | 0.689 | 0.2547 | 2.0 |
| 67 | 23.63 | 16.2 | 0.806 | 0.2576 | 2.5 |
| 68 | 24.22 | 15.4 | 0.880 | 0.2691 | 3.3 |
| 69 | 24.58 | 14.9 | 0.901 | 0.2884 | 3.1 |
| 70 | 25.08 | 14.3 | 0.833 | 0.2862 | 3.1 |
| 71 | 25.37 | 14.0 | 0.453 | 0.3224 | 0.8 |
| 72 | 25.78 | 13.5 | 0.974 | 0.3064 | 2.7 |
| 73 | 26.48 | 12.7 | 1.056 | 0.3445 | 2.9 |
| 74 | 27.19 | 11.9 | 0.856 | 0.3326 | 1.6 |
| 75 | 28.93 | 10.1 | 0.600 | 0.1786 | 1.4 |

The heat capacity comes to 2.63 MJ/(m³ K), and the last column to 1.78 W/(m K). The mean mode moves at 0.68 km/s and has a width of 0.21 THz, against a mean spacing between branches of 29.28/75 = 0.39 THz. Weighted by the particle conductivity, the median speed is 3.01 km/s, the median lifetime 7.7 ps and the median mean free path 23 nm.

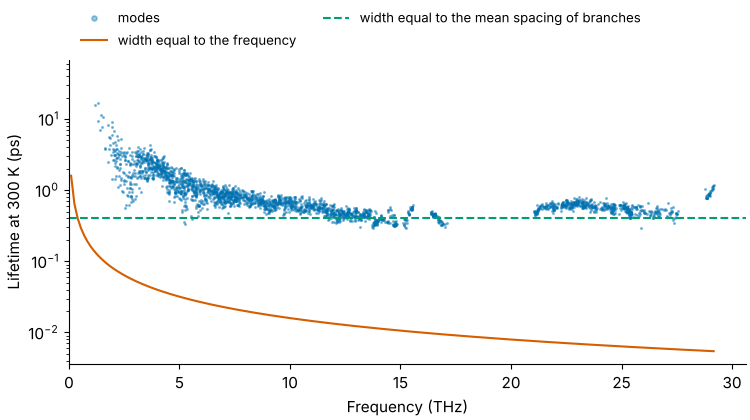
The lifetimes at 300 K of 2,500 modes of S4, picked at random from the mesh's distinct wave vectors. Modes below the dashed line overlap their neighbours, as do some above it where branches crowd. Below the solid line a mode would hardly oscillate, and none of those drawn lies there.

### The conductivity

Conductivities are in W/(m K). x, y and z are the Cartesian axes in which the conventional cell's unit vectors are a = (1.000, 0.000, 0.000), b = (−0.383, 0.924, 0.000), c = (−0.171, −0.246, 0.954).

| T (K) | xx | yy | zz | yz | xz | xy | Mean as particles | Mean between branches | Mean in total | Width ÷ frequency, capped at 100%, mean by heat capacity |
| --- | --- | --- | --- | --- | --- | --- | --- | --- | --- | --- |
| 50 | 26.685 | 25.116 | 24.333 | 1.439 | 1.923 | −0.516 | 25.363 | 0.015 | 25.378 | 0.2% |
| 100 | 7.586 | 6.902 | 6.832 | 0.426 | 0.533 | −0.166 | 6.983 | 0.124 | 7.107 | 0.7% |
| 150 | 4.478 | 4.114 | 4.070 | 0.252 | 0.307 | −0.097 | 3.951 | 0.269 | 4.220 | 1.2% |
| 200 | 3.341 | 3.110 | 3.076 | 0.189 | 0.224 | −0.072 | 2.780 | 0.396 | 3.176 | 1.7% |
| 300 | 2.448 | 2.319 | 2.311 | 0.139 | 0.159 | −0.051 | 1.781 | 0.579 | 2.360 | 2.5% |
| 400 | 2.077 | 1.985 | 2.003 | 0.118 | 0.132 | −0.043 | 1.326 | 0.696 | 2.022 | 3.3% |
| 500 | 1.870 | 1.795 | 1.836 | 0.105 | 0.117 | −0.038 | 1.062 | 0.772 | 1.834 | 4.1% |
| 600 | 1.735 | 1.670 | 1.728 | 0.096 | 0.107 | −0.035 | 0.886 | 0.825 | 1.711 | 4.9% |
| 750 | 1.601 | 1.542 | 1.622 | 0.086 | 0.098 | −0.031 | 0.711 | 0.877 | 1.588 | 6.1% |
| 900 | 1.510 | 1.454 | 1.549 | 0.078 | 0.091 | −0.029 | 0.593 | 0.911 | 1.504 | 7.2% |

At 300 K the principal values are 2.11, 2.41 and 2.56, and the terms between branches give 25% of the mean. From 300 to 600 K the mean goes as T to the power −0.46, where particles with a classical heat capacity would give −1. The value at 50 K hangs on few modes, and is the least sure.

With the heat capacity C, the mean conductivity gives the diffusivity κ/C, which sets how fast a change of temperature spreads, and the effusivity √(κC), which sets how much heat a surface takes up.

| T (K) | κ (W/(m K)) | C (MJ/(m³ K)) | Diffusivity (mm²/s) | Effusivity (W √s/(m² K)) |
| --- | --- | --- | --- | --- |
| 100 | 7.11 | 1.11 | 6.37 | 2810 |
| 300 | 2.36 | 2.63 | 0.897 | 2490 |
| 600 | 1.71 | 3.24 | 0.528 | 2350 |

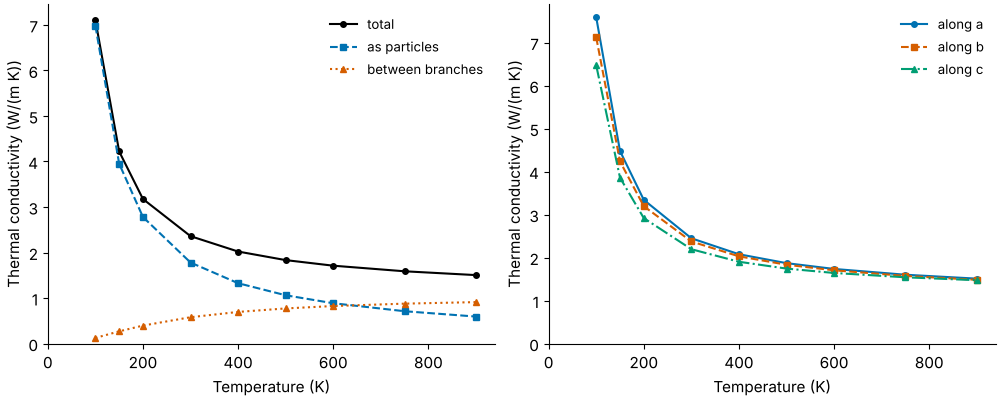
The lattice's thermal conductivity of S4, from the first run (on a mesh, with Lorentzian lines), as the mean over directions with its two parts (left), and in total along the conventional cell's axes (right).

### Which phonons carry it

| Frequency (THz) | Particle conductivity at 300 K (mW/(m K)) |
| --- | --- |
| 0.00 to 1.46 | 656.7 |
| 1.46 to 2.93 | 667.3 |
| 2.93 to 4.39 | 208.7 |
| 4.39 to 5.86 | 76.8 |
| 5.86 to 7.32 | 44.3 |
| 7.32 to 8.79 | 31.7 |
| 8.79 to 10.25 | 24.6 |
| 10.25 to 11.72 | 15.8 |
| 11.72 to 13.18 | 10.4 |
| 13.18 to 14.64 | 6.9 |
| 14.64 to 16.11 | 1.6 |
| 16.11 to 17.57 | 1.4 |
| 17.57 to 19.04 | 0.0 |
| 19.04 to 20.50 | 0.0 |
| 20.50 to 21.97 | 3.7 |
| 21.97 to 23.43 | 9.2 |
| 23.43 to 24.90 | 10.5 |
| 24.90 to 26.36 | 6.2 |
| 26.36 to 27.82 | 3.4 |
| 27.82 to 29.29 | 1.4 |

| Mean free path up to (nm) | Share of the particle conductivity |
| --- | --- |
| 0.24 | 0.5% |
| 0.48 | 3.6% |
| 0.96 | 10.5% |
| 1.9 | 17.5% |
| 3.9 | 26.1% |
| 7.7 | 35.4% |
| 15 | 41.9% |
| 31 | 56.7% |
| 62 | 80.2% |
| 124 | 96.9% |

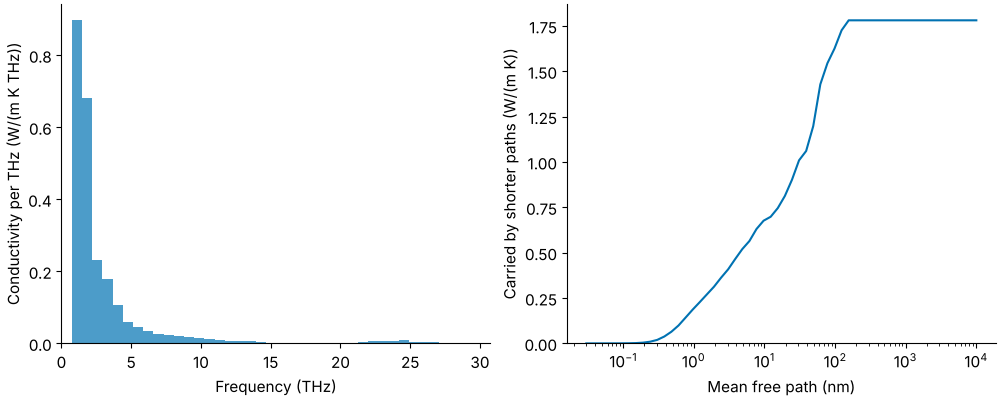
Which phonons of S4 carry the particle part of the conductivity at 300 K, by frequency (left) and accumulated over mean free path (right). Half of it comes from under 1.8 THz, and half from paths shorter than 23 nm.

Walls a distance L apart add a rate of about v/L to each mode. This is the mean conductivity with them, taking the terms between branches as unchanged, beside that of an isotopically pure crystal.

| T (K) | Large crystal | L = 10 nm | L = 30 nm | L = 100 nm | L = 1,000 nm | No isotopes |
| --- | --- | --- | --- | --- | --- | --- |
| 100 | 7.11 | 1.30 | 2.19 | 3.51 | 6.09 | 7.16 |
| 300 | 2.36 | 1.33 | 1.64 | 1.97 | 2.30 | 2.36 |
| 600 | 1.71 | 1.32 | 1.47 | 1.60 | 1.70 | 1.71 |

### Convergence

At 300 K, as means over directions in W/(m K):

| Run | Wave vectors | Range of the constants (Å) | As particles | Between branches | Total |
| --- | --- | --- | --- | --- | --- |
| Main | 252 | 4.89 | 1.781 | 0.579 | 2.360 |
| Coarser mesh | 90 | 4.89 | 1.515 | 0.579 | 2.094 |
| Coarser mesh and shorter range | 90 | 4.01 | 1.463 | 0.582 | 2.046 |

The bar below also uses the test against r²SCAN+rVV10 that was made for the thermal expansion, in which the potential's harmonic forces were 1.00 times DFT's, and its anharmonic ones 1.00 times.

The runs' differences give an error bar on the mean at 300 K. Where the finer mesh gives more, what a mesh misses is taken to go as its spacing. The particle part goes as the harmonic constants to the power 3.5, over the square of the cubic ones, and the coherence roughly as the root of the harmonic ones. Scaling each set to match DFT's forces gives the last two rows.

| Source | Arithmetic | Change (W/(m K)) |
| --- | --- | --- |
| Mesh, carried on to an endless one | (2.360 − 2.094)/(∛(252/90) − 1) | 0.650 |
| Range of the constants | 2.046 − 2.094 | −0.048 |
| The potential against DFT, in the particle part | 1.781 × (1.00²/1.00^3.5 − 1) | 0.000 |
| The potential against DFT, in the coherence | 0.579 × (1/√1.00 − 1) | 0.000 |

The root of the sum of their squares is 0.652 W/(m K).

A finite mesh misses the longest sound waves, and relaxation times treat collisions that keep the crystal momentum as if they resisted the flow. Both tend to make the value too low, and leaving out four-phonon scattering and defects makes it too high.

## The polymorph's values

At 300 K the mean is 2.4 ± 0.7 W/(m K). That bar is the mean's alone, and covers the mesh and the range of the third-order constants, and the potential's difference from DFT. It doesn't cover the harmonic supercell's size, four-phonon scattering, the shift of frequencies with temperature or defects, which may matter more.

At 300 K S4 conducts 2.45, 2.37 and 2.19 W/(m K) along its conventional axes a, b and c. Half of its particle part comes from mean free paths under 23 nm, and grains of 30 nm would bring the mean down to 1.64 W/(m K).

In S4 a coarser mesh changes the value at 300 K by −11%, so it isn't converged to better than that. The potential has no spins, so magnetic order, its heat capacity and its coupling to the lattice are left out. For Cu in S4 43% of the rms force isn't harmonic at 600 K, so that element's motion is rough from there. No separate long-range electric term is added to the phonons, so the splitting of longitudinal from transverse optical modes is missing at Γ and rough near it. The values are for a perfect crystal, and assume that the phase survives at each temperature.


